# Polymorphs under pressure: KY6AgAuBr21, polymorph F2

DFT here is VASP in r²SCAN+rVV10.

The nominal charges in KY6AgAuBr21 are K +1, Y +3, Ag +1, Au +1 and Br -1.

## The polymorphs of KY6AgAuBr21 under pressure

Pressure favours the denser polymorph, since its free energy rises at a rate equal to its volume. All are counted from F2, which has the lowest free energy at 300 K among those calculated in DFT, though it need not have the lowest static energy. To first order, one that lies ΔF above it and differs in volume by ΔV overtakes it at P = −ΔF/ΔV, where one GPa times one Å³ is 6.2415 meV. The static energy ΔE gives a second estimate, without vibrations or the orderings' entropy.

No new runs are needed for this. A static energy is that of the polymorph's lowest state, as it was relaxed for the ranking in r²SCAN+rVV10, with no spin–orbit coupling, and a volume is the mean over its states by their shares at 300 K. The free energies are those of the polymorphs' ranking, which adds the learned potential's harmonic vibrations and the orderings' entropy to DFT's energies. A relaxation settles a volume only roughly, so a ΔV within a chosen 0.5%, here 0.168 Å³/atom, is taken to leave the crossing unresolved.

| polymorph | volume (Å³/atom) | ΔV (Å³/atom) | ΔF at 300 K (meV/atom) | static ΔE (meV/atom) | crossing at 300 K (GPa) | static crossing (GPa) |
| --- | --- | --- | --- | --- | --- | --- |
| F2 | 33.559 | 0.000 | 0.00 | 0.00 | — | — |
| F3-1 | 33.575 | +0.016 | +0.30 | -0.02 | unresolved | unresolved |
| F2-6 | 33.531 | -0.028 | +0.42 | +0.26 | unresolved | unresolved |
| F1 | 33.451 | -0.108 | +0.45 | +0.21 | unresolved | unresolved |
| F2-3 | 33.592 | +0.033 | +0.69 | +0.52 | unresolved | unresolved |
| F2-4 | 33.566 | +0.007 | +0.72 | +0.56 | unresolved | unresolved |
| S25 | 33.818 | +0.259 | +0.95 | +2.31 | none | none |
| S16 | 33.677 | +0.118 | +1.55 | +2.00 | unresolved | unresolved |
| F3 | 33.757 | +0.198 | +2.16 | +1.83 | none | none |
| S123 | 30.457 | -3.102 | +14.83 | +6.05 | 0.77 | 0.31 |
| S1391 | 33.821 | +0.262 | +18.66 | +21.25 | none | none |
| S1208 | 30.189 | -3.370 | +24.00 | +15.93 | 1.14 | 0.76 |

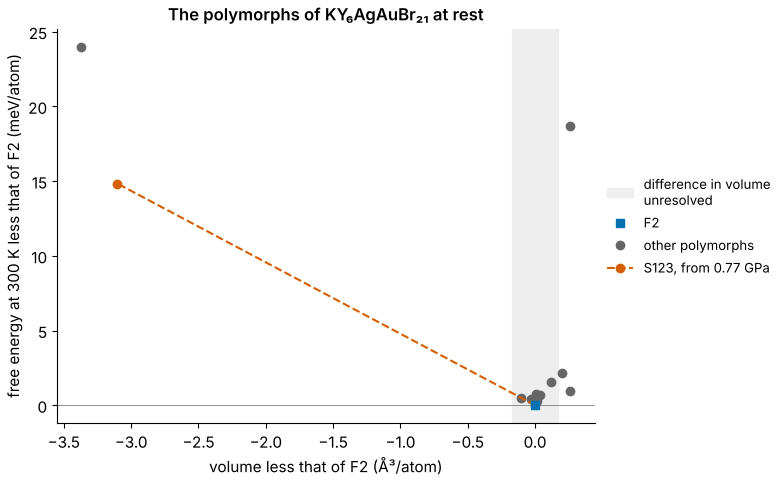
Each polymorph's free energy at 300 K against its static volume, both counted from those of F2. Pressure favours the points to the left. A dashed line leads to each polymorph that takes over, and its steepness is proportional to the pressure at which it does.

First order neglects that two polymorphs may compress differently, so it holds only at a pressure that is small beside the bulk modulus. That of F2's main ordering is 12.0 GPa, and the order is followed to a fifth of it, 2.4 GPa. At 300 K, S123 takes over from F2 at 14.83/(3.102 × 6.2415) = 0.77 GPa. Moving their difference in volume by 0.168 either way makes that 0.73 to 0.81 GPa, and each meV per atom of error in their free energies moves it by 0.05 GPa. Allowing for a volume that is up to 0.168 Å³/atom smaller than calculated, F3-1, F2-6, F1 and F2-4 might overtake F2 below 0.77 GPa.

### How far to trust it

The thermal terms are the learned potential's and harmonic, which is poor for a polymorph with soft modes, and nothing here measures their error. The volumes are static ones at rest, so thermal expansion is left out. Only polymorphs that were calculated in DFT are compared, so a denser one that is high at rest would be missed, and so would decomposition into other compounds.
